# The vibrations of Ba3Ta4Ga13

Ba3Ta4Ga13 is treated as an alloy, with no charges. These are the harmonic vibrations of its low states, in a learned interatomic potential.

## S1, at 0.0 meV/atom

Harmonic phonons, in a supercell of 80 atoms: the mean frequency is 3.84 THz and the highest 7.55 THz.
At Γ, in THz: 0.00 0.00 0.00 0.93 1.01 1.28 1.48 1.65 1.77 2.00 2.12 2.12 2.21 2.32 2.33 2.53 2.56 2.60 2.74 2.74 2.91 3.08 3.12 3.19 3.31 3.35 3.36 3.56 3.63 3.70 3.71 3.78 3.87 3.99 4.06 4.06 4.36 4.45 4.53 4.53 4.53 4.61 4.66 4.91 5.06 5.11 5.27 5.30 5.35 5.59 5.66 5.88 5.92 6.11 6.43 6.66 6.68 6.69 6.69 6.75
Unstable at q = (0.5, 0.5, 0.5), 0.77i THz; q = (0.5, 0.5, 0), 0.77i THz.
Following a mode lowered the energy by 0.9 meV/atom, so this is a saddle point.
On the mesh, 0.3% of the modes came out below 0.3i THz. Imaginary modes count as real in what follows.
The zero-point energy is 23.8 meV/atom. The vibrational free energy is -44.4 meV/atom at 300 K and -392.7 at 900 K, with entropies of 4.83 and 8.08 k per atom.

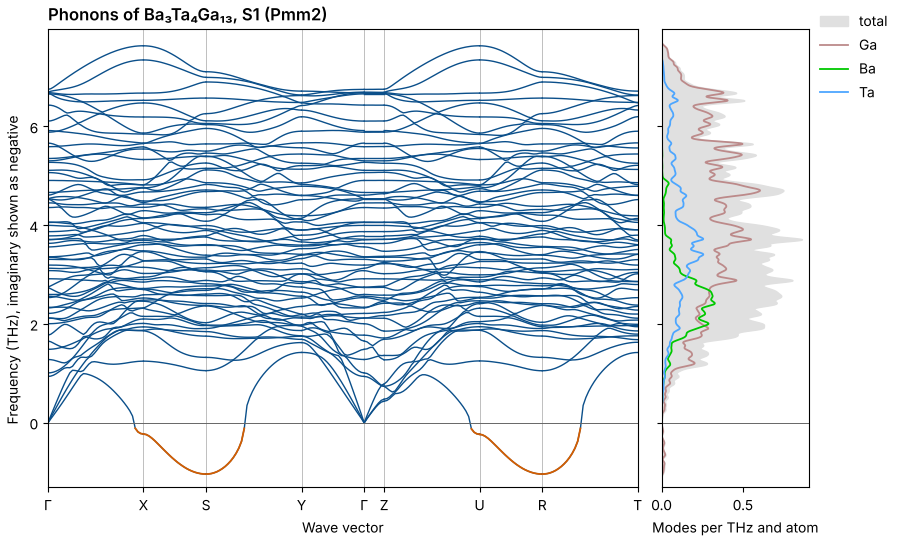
The phonon dispersion of S1, the lowest state, and its density of states by element, from finite displacements in a supercell of 640 atoms in the learned potential, with no splitting of longitudinal and transverse optical modes at Γ. Branches fall to 1.05i THz, and 0.4% of all modes lie below 0.3i THz, so it is dynamically unstable. The top tenth of the frequency range, which ends near 7.6 THz, is 90% Ga by kinetic energy.

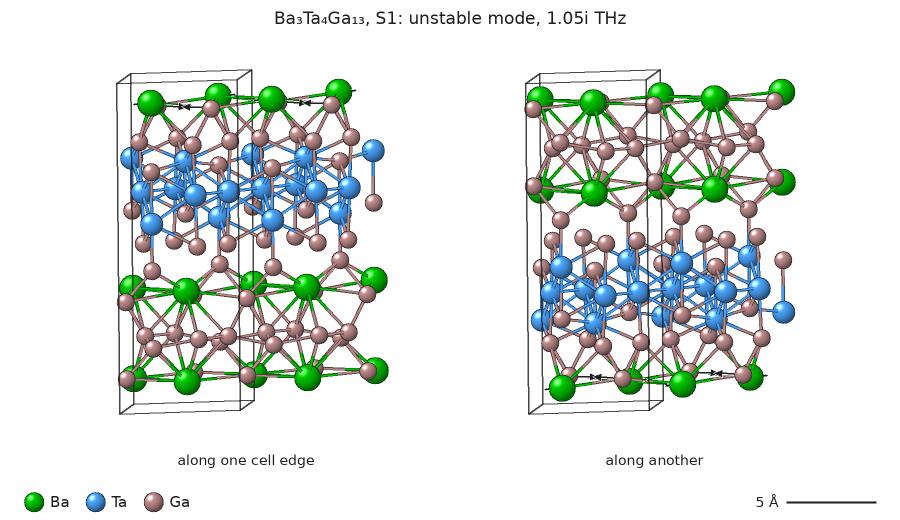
The softest mode of S1 among the wave vectors that the supercell holds, 1.05i THz at q = (0.5, 0.5, 0) in the primitive cell's axes, which is 85% Ga and 14% Ba by kinetic energy. Moved along it and relaxed, the structure fell by 0.9 meV/atom. The arrows give the atoms' displacements, much enlarged and seen along two edges of the cell. Those under 15% of the largest are left out.

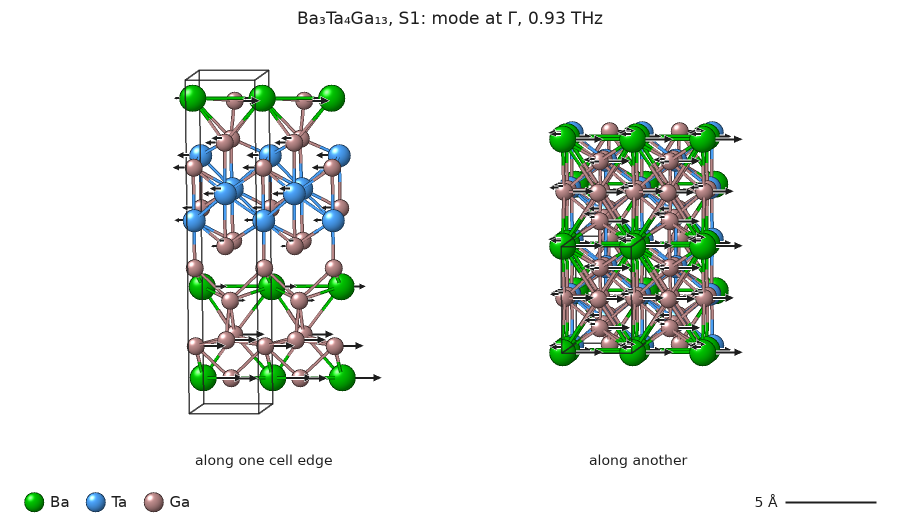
The lowest optical mode at Γ, in S1: 0.93 THz (31 cm⁻¹). By kinetic energy it is 46% Ga, 31% Ba and 23% Ta. The arrows give the atoms' displacements, much enlarged and seen along two edges of the cell. Those under 15% of the largest are left out.

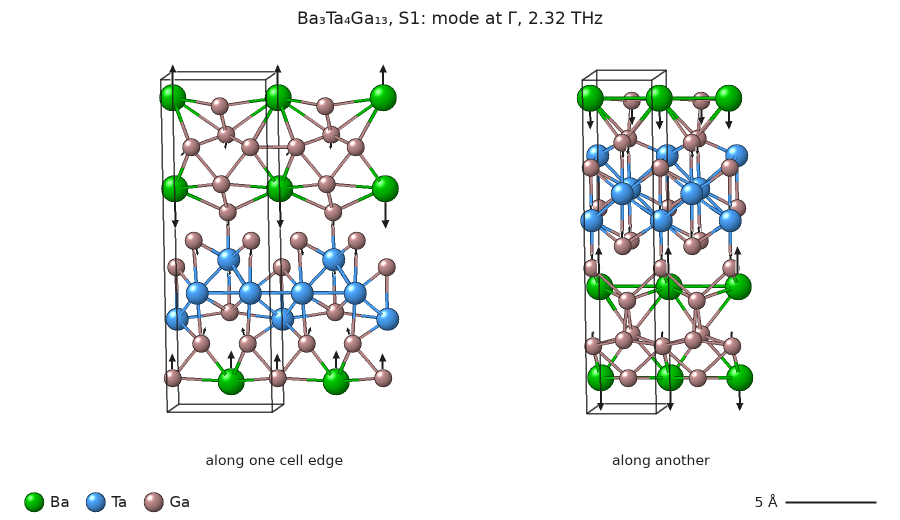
The mode at Γ in which Ba carries most of the motion, in S1: 2.32 THz (77 cm⁻¹). By kinetic energy it is 80% Ba and 18% Ga. The arrows give the atoms' displacements, much enlarged and seen along two edges of the cell. Those under 15% of the largest are left out.

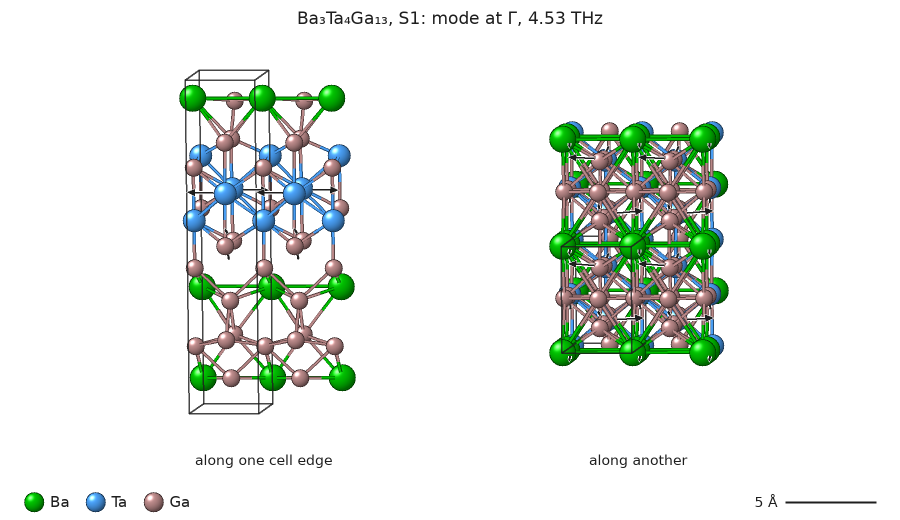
The mode at Γ in which Ta carries most of the motion, in S1: 4.53 THz (151 cm⁻¹). By kinetic energy it is 94% Ta. The arrows give the atoms' displacements, much enlarged and seen along two edges of the cell. Those under 15% of the largest are left out.

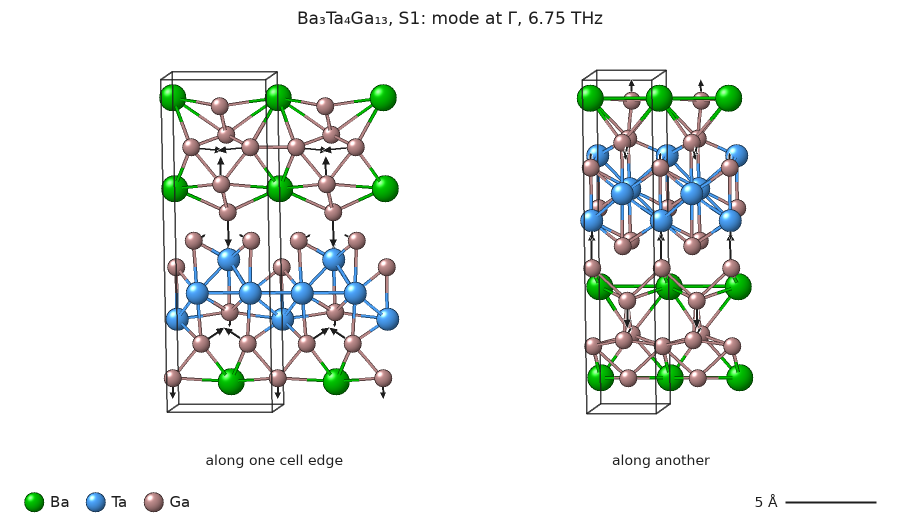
The highest mode at Γ, in S1: 6.75 THz (225 cm⁻¹). By kinetic energy it is 92% Ga. The arrows give the atoms' displacements, much enlarged and seen along two edges of the cell. Those under 15% of the largest are left out.

## S2, at +1.3 meV/atom

Harmonic phonons, in a supercell of 80 atoms: the mean frequency is 3.76 THz and the highest 7.30 THz.
At the few wave vectors tested for instability, no mode lies below 0.3i THz.
The zero-point energy is 23.3 meV/atom. The vibrational free energy is -45.2 meV/atom at 300 K and -394.9 at 900 K, with entropies of 4.85 and 8.10 k per atom.

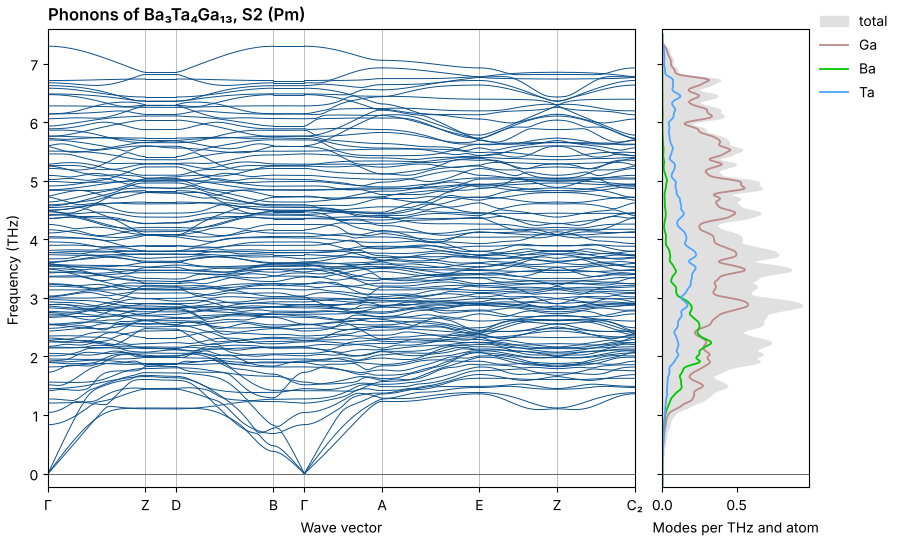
The phonon dispersion of S2, at +1.3 meV/atom, and its density of states by element, from finite displacements in a supercell of 1280 atoms in the learned potential, with no splitting of longitudinal and transverse optical modes at Γ. No branch is imaginary. The top tenth of the frequency range, which ends near 7.3 THz, is 79% Ga and 21% Ta by kinetic energy, and the lowest 15% of the modes are 56% Ga and 32% Ba.

## S3, at +1.3 meV/atom

Harmonic phonons, in a supercell of 80 atoms: the mean frequency is 3.78 THz and the highest 7.80 THz.
At the few wave vectors tested for instability, no mode lies below 0.3i THz.
The zero-point energy is 23.5 meV/atom. The vibrational free energy is -45.5 meV/atom at 300 K and -395.8 at 900 K, with entropies of 4.87 and 8.12 k per atom.

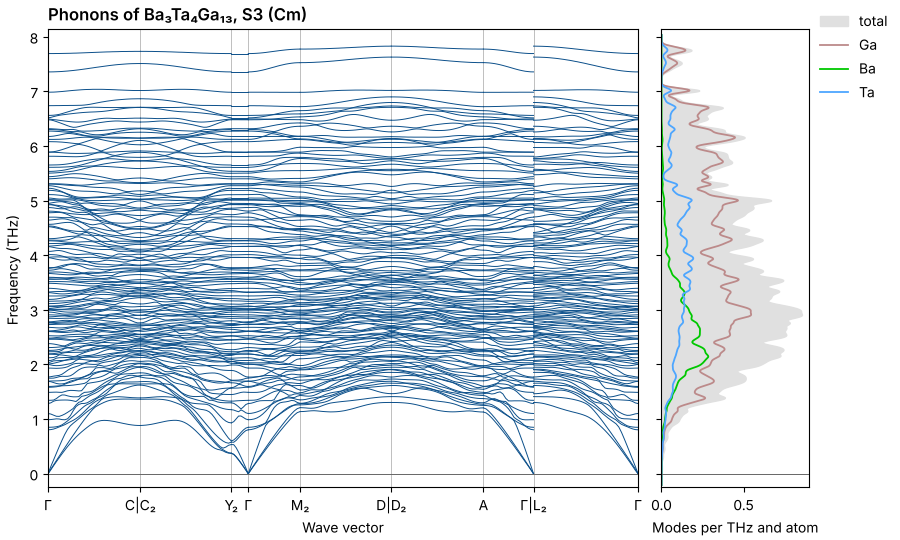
The phonon dispersion of S3, at +1.3 meV/atom, and its density of states by element, from finite displacements in a supercell of 640 atoms in the learned potential, with no splitting of longitudinal and transverse optical modes at Γ. No branch is imaginary. The top tenth of the frequency range, which ends near 7.8 THz, is 79% Ga and 21% Ta by kinetic energy, and the lowest 15% of the modes are 57% Ga, 27% Ba and 16% Ta.
